# The search for the structures of BaSr2Br3Cl3

The nominal charges in BaSr2Br3Cl3 are Ba +2, Sr +2, Br -1 and Cl -1. A search relaxed 31298 starts, in cells of up to 63 atoms, and found 2762 distinct states, numbered from the lowest. These energies come from a learned interatomic potential, not from DFT, and are for static structures at zero pressure. They are in meV per atom above the lowest state. A structure is given by its space group, its conventional cell in Å and degrees, and one atom of each site, with its Wyckoff position and fractional coordinates. Wave vectors and meshes refer to the primitive cell that was calculated, which isn't always the one printed. An atom's neighbours are those within 1.2 times the distance of its nearest, with each distance scaled by the two atoms' covalent radii, and any within the sum of those radii.

## The course of the search

Of the states, 80 lie within 5 meV/atom of the lowest, 1039 within 10, 1339 within 25, 2305 within 50 and 2686 within 100. After the first search, 3 more lineages each began from starts of their own, and then all were merged. Before the merger the first search ended at +4.0 meV/atom, and the others at +0.3, +0.1 and +0.1. No start reached the lowest state directly: it came from changing or reordering another. Within 50 meV/atom of it, starts reached 2270 states, 1753 of them only once and 229 twice. By the Chao1 estimate about 6677 more in that range were missed.

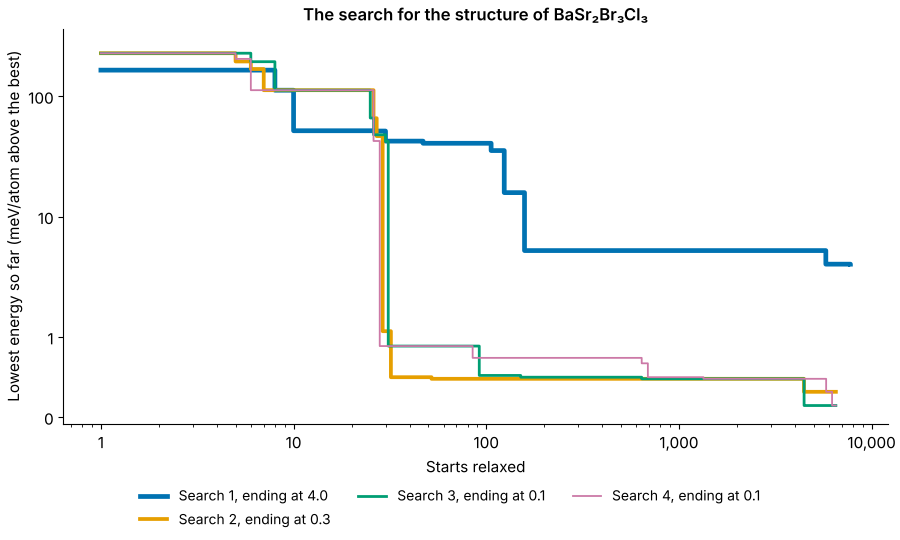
The lowest energy against the number of starts in 4 independent searches, which ended at 4.0, 0.3, 0.1 and 0.1 meV/atom above the lowest state. They were then merged, and 3,960 more starts, not shown, lowered it by 0.1 meV/atom. The energy axis is linear up to 1 meV/atom and logarithmic above.

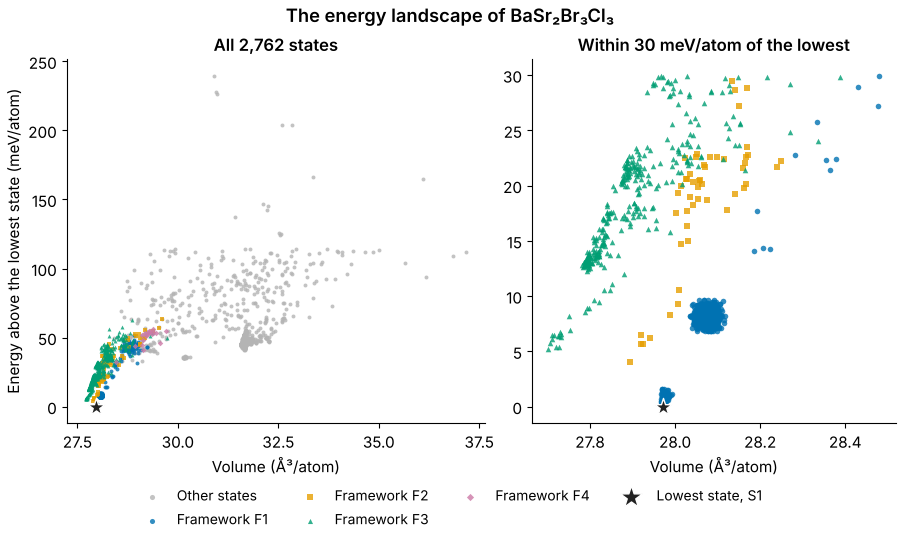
The energy and volume of the 2,762 states that the search relaxed fully, of which 1,389 lie within 30 meV/atom of the lowest. The lowest, S1, has space group P-1 and 27.97 Å³/atom. Only the lower starts were followed to the end, so high states are under-counted. A framework's colour marks any state that loosely matches its geometry, in a cell of any size.

## The low-lying structures

S1, with 36 atoms in the cell that was calculated:
P-1; a 9.156, b 10.279, c 12.173, α 110.4, β 100.1, γ 102.7
Ba 2i 0.383 0.375 0.120
Ba 2i 0.719 0.375 0.453
Sr 2i 0.640 0.125 0.868
Sr 2i 0.703 0.884 0.466
Sr 2i 0.947 0.623 0.211
Sr 2i 0.964 0.118 0.201
Br 2i 0.619 0.162 0.147
Br 2i 0.320 0.674 0.295
Br 2i 0.004 0.329 0.031
Br 2i 0.710 0.834 0.185
Br 2i 0.953 0.167 0.480
Br 2i 0.665 0.678 0.631
Cl 2i 0.683 0.581 0.323
Cl 2i 0.195 0.058 0.058
Cl 2i 0.126 0.931 0.276
Cl 2i 0.663 0.430 0.016
Cl 2i 0.013 0.572 0.664
Cl 2i 0.527 0.058 0.389
Ba has 9 Br/Cl at 3.07–3.44 Å; Sr has 9 Br/Cl at 2.93–3.50 Å.
Volume 27.97 Å³/atom. Energy 0.0 meV/atom.
By those neighbours, the Ba polyhedra share edges and faces with one another and form sheets; the Sr polyhedra share corners, edges and faces with one another and form a three-dimensional network. All the bonds between cations and anions together form a three-dimensional network.

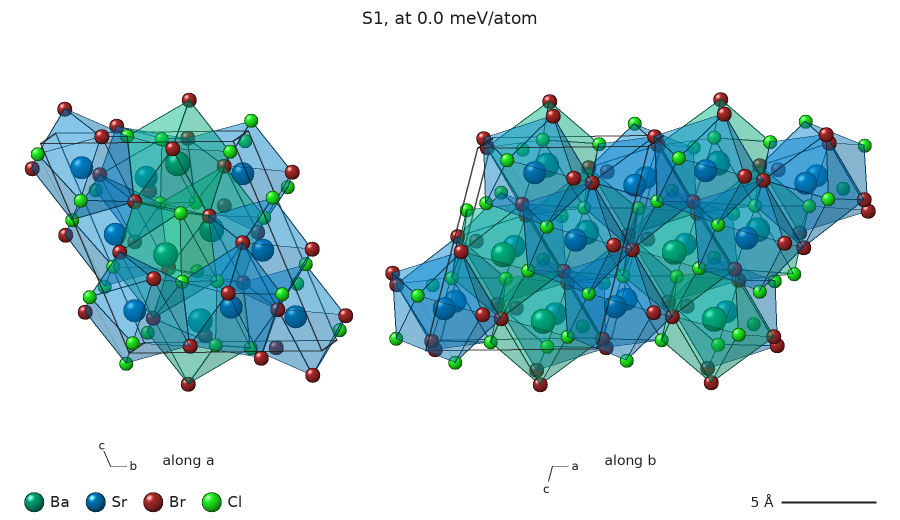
S1, at 0.0 meV/atom, seen along a (left) and along b (right), with its conventional cell outlined. Polyhedra are drawn round Ba and Sr.

S2, with 36 atoms in the cell that was calculated:
P-1; a 9.156, b 10.276, c 12.176, α 109.6, β 100.1, γ 103.6
Ba 2i 0.530 0.874 0.794
Ba 2i 0.132 0.125 0.869
Sr 2i 0.555 0.376 0.784
Sr 2i 0.110 0.615 0.875
Sr 2i 0.219 0.380 0.455
Sr 2i 0.198 0.878 0.464
Br 2i 0.175 0.336 0.704
Br 2i 0.215 0.827 0.191
Br 2i 0.459 0.170 0.487
Br 2i 0.490 0.665 0.964
Br 2i 0.846 0.333 0.372
Br 2i 0.877 0.820 0.844
Cl 2i 0.157 0.442 0.019
Cl 2i 0.957 0.926 0.600
Cl 2i 0.509 0.558 0.649
Cl 2i 0.365 0.070 0.719
Cl 2i 0.824 0.431 0.677
Cl 2i 0.291 0.922 0.942
Ba has 9 Br/Cl at 3.07–3.45 Å; Sr has 9 Br/Cl at 2.93–3.54 Å.
Volume 27.97 Å³/atom. Energy +0.1 meV/atom.
By those neighbours, the Ba polyhedra share edges and faces with one another and form chains; the Sr polyhedra share corners, edges and faces with one another and form a three-dimensional network. All the bonds between cations and anions together form a three-dimensional network.

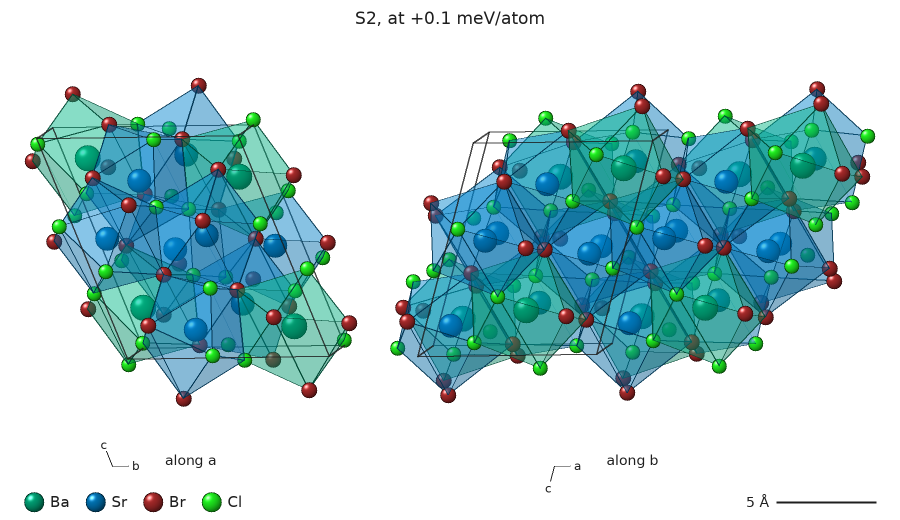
S2, at +0.1 meV/atom, seen along a (left) and along b (right), with its conventional cell outlined. Polyhedra are drawn round Ba and Sr.

S3, with 36 atoms in the cell that was calculated:
P-1; a 9.158, b 10.275, c 12.170, α 109.7, β 100.1, γ 103.6
Ba 2i 0.197 0.874 0.463
Ba 2i 0.467 0.123 0.203
Sr 2i 0.889 0.378 0.119
Sr 2i 0.779 0.620 0.546
Sr 2i 0.554 0.384 0.791
Sr 2i 0.866 0.876 0.129
Br 2i 0.511 0.333 0.037
Br 2i 0.882 0.830 0.856
Br 2i 0.794 0.177 0.822
Br 2i 0.155 0.663 0.628
Br 2i 0.176 0.334 0.703
Br 2i 0.546 0.824 0.514
Cl 2i 0.823 0.442 0.686
Cl 2i 0.289 0.929 0.937
Cl 2i 0.490 0.440 0.350
Cl 2i 0.964 0.929 0.616
Cl 2i 0.842 0.567 0.989
Cl 2i 0.370 0.080 0.730
Ba has 9 Br/Cl at 3.06–3.45 Å; Sr has 9 Br/Cl at 2.92–3.47 Å.
Volume 27.97 Å³/atom. Energy +0.2 meV/atom.
By those neighbours, the Ba polyhedra share edges and faces with one another and form sheets; the Sr polyhedra share corners, edges and faces with one another and form a three-dimensional network. All the bonds between cations and anions together form a three-dimensional network.

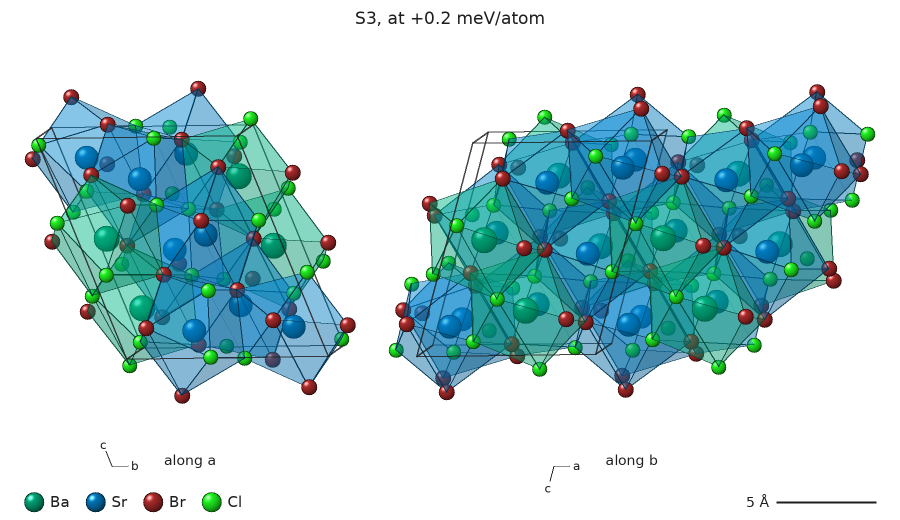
S3, at +0.2 meV/atom, seen along a (left) and along b (right), with its conventional cell outlined. Polyhedra are drawn round Ba and Sr.

S4, with 36 atoms in the cell that was calculated:
P1; a 9.155, b 10.277, c 12.178, α 109.8, β 100.0, γ 103.5
Ba 0.540 0.866 0.803
Ba 0.803 0.110 0.540
Ba 0.119 0.611 0.886
Ba 0.201 0.862 0.467
Sr 0.869 0.865 0.135
Sr 0.142 0.112 0.877
Sr 0.452 0.605 0.216
Sr 0.558 0.372 0.796
Sr 0.225 0.362 0.454
Sr 0.473 0.111 0.207
Sr 0.781 0.605 0.547
Sr 0.892 0.365 0.126
Br 0.501 0.656 0.969
Br 0.827 0.656 0.303
Br 0.801 0.166 0.828
Br 0.214 0.817 0.186
Br 0.847 0.323 0.375
Br 0.181 0.316 0.704
Br 0.454 0.158 0.480
Br 0.887 0.820 0.862
Br 0.516 0.320 0.043
Br 0.160 0.652 0.630
Br 0.128 0.154 0.153
Br 0.549 0.808 0.516
Cl 0.843 0.554 0.997
Cl 0.165 0.415 0.021
Cl 0.628 0.912 0.272
Cl 0.376 0.068 0.733
Cl 0.511 0.547 0.653
Cl 0.817 0.424 0.684
Cl 0.307 0.931 0.951
Cl 0.035 0.056 0.389
Cl 0.181 0.545 0.319
Cl 0.495 0.418 0.349
Cl 0.968 0.916 0.622
Cl 0.713 0.061 0.072
Ba has 9 Br/Cl at 3.05–3.49 Å; Sr has 9 Br/Cl at 2.92–3.55 Å.
Volume 27.98 Å³/atom. Energy +0.3 meV/atom.
By those neighbours, the Ba polyhedra share corners, edges and faces with one another and form a three-dimensional network; the Sr polyhedra share corners, edges and faces with one another and form a three-dimensional network. All the bonds between cations and anions together form a three-dimensional network.

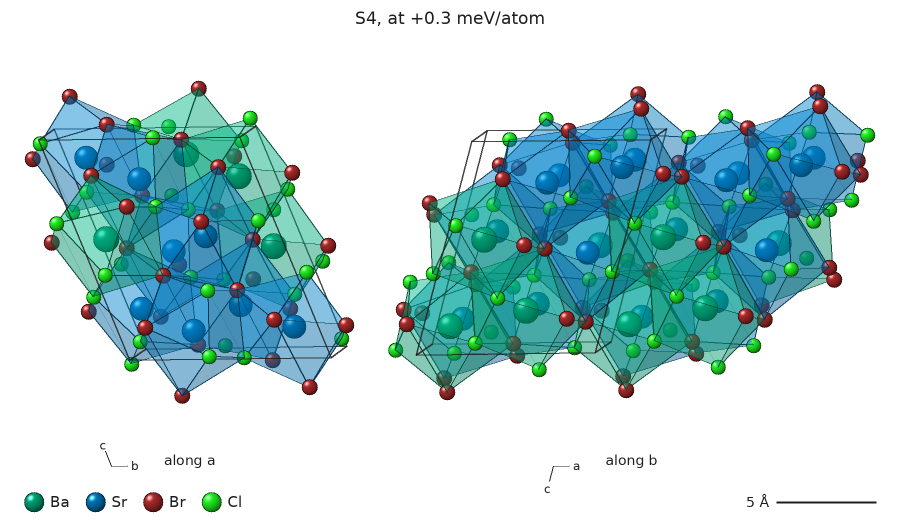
S4, at +0.3 meV/atom, seen along a (left) and along b (right), with its conventional cell outlined. Polyhedra are drawn round Ba and Sr.

S5, with 36 atoms in the cell that was calculated:
P-1; a 9.156, b 10.274, c 12.176, α 110.4, β 100.1, γ 102.7
Ba 2i 0.548 0.876 0.285
Ba 2i 0.887 0.875 0.622
Sr 2i 0.803 0.623 0.034
Sr 2i 0.531 0.379 0.297
Sr 2i 0.780 0.124 0.046
Sr 2i 0.130 0.615 0.366
Br 2i 0.786 0.667 0.312
Br 2i 0.154 0.170 0.127
Br 2i 0.168 0.825 0.194
Br 2i 0.549 0.337 0.020
Br 2i 0.125 0.666 0.651
Br 2i 0.495 0.177 0.464
Cl 2i 0.506 0.074 0.149
Cl 2i 0.360 0.559 0.223
Cl 2i 0.963 0.434 0.109
Cl 2i 0.817 0.930 0.172
Cl 2i 0.843 0.078 0.493
Cl 2i 0.698 0.559 0.556
Ba has 9 Br/Cl at 3.06–3.46 Å; Sr has 9 Br/Cl at 2.92–3.49 Å.
Volume 27.97 Å³/atom. Energy +0.4 meV/atom.
By those neighbours, the Ba polyhedra share edges and faces with one another and form chains; the Sr polyhedra share corners, edges and faces with one another and form a three-dimensional network. All the bonds between cations and anions together form a three-dimensional network.

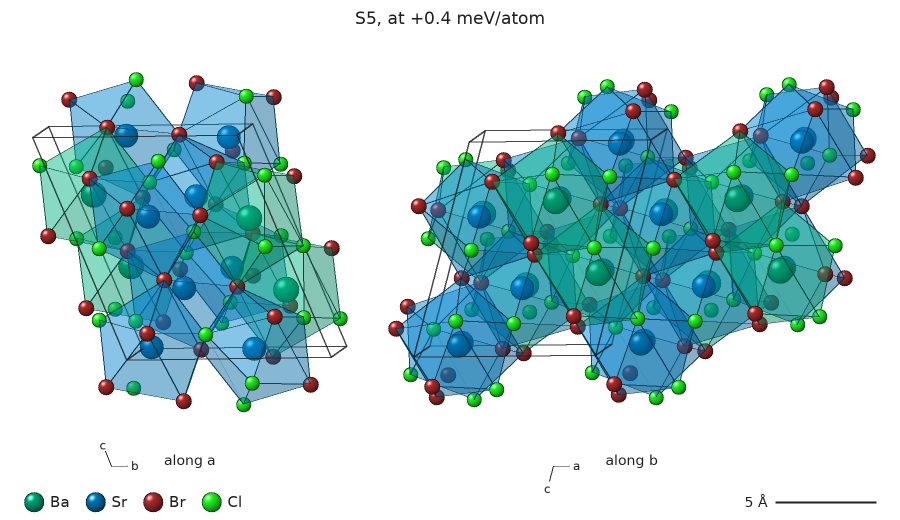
S5, at +0.4 meV/atom, seen along a (left) and along b (right), with its conventional cell outlined. Polyhedra are drawn round Ba and Sr.

S6, with 36 atoms in the cell that was calculated:
P-1; a 9.162, b 10.278, c 12.167, α 109.9, β 100.1, γ 103.4
Ba 2i 0.051 0.874 0.284
Ba 2i 0.370 0.381 0.632
Sr 2i 0.720 0.880 0.955
Sr 2i 0.028 0.375 0.297
Sr 2i 0.302 0.623 0.036
Sr 2i 0.612 0.119 0.376
Br 2i 0.990 0.172 0.461
Br 2i 0.628 0.679 0.656
Br 2i 0.282 0.664 0.309
Br 2i 0.044 0.333 0.018
Br 2i 0.330 0.168 0.798
Br 2i 0.657 0.169 0.133
Cl 2i 0.350 0.064 0.488
Cl 2i 0.542 0.575 0.900
Cl 2i 0.328 0.933 0.175
Cl 2i 0.863 0.555 0.220
Cl 2i 0.800 0.427 0.447
Cl 2i 0.007 0.072 0.149
Ba has 9 Br/Cl at 3.05–3.47 Å; Sr has 9 Br/Cl at 2.92–3.54 Å.
Volume 27.97 Å³/atom. Energy +0.4 meV/atom.
By those neighbours, the Ba polyhedra share corners, edges and faces with one another and form sheets; the Sr polyhedra share corners, edges and faces with one another and form a three-dimensional network. All the bonds between cations and anions together form a three-dimensional network.

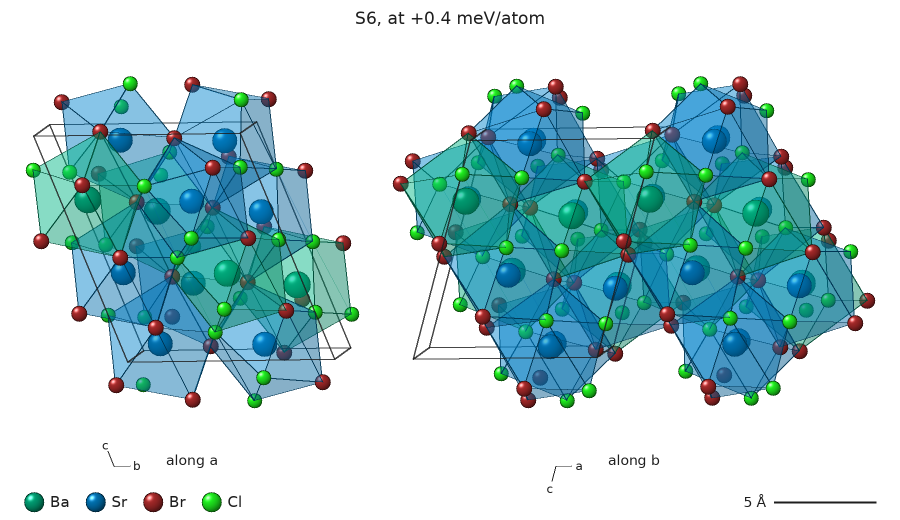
S6, at +0.4 meV/atom, seen along a (left) and along b (right), with its conventional cell outlined. Polyhedra are drawn round Ba and Sr.

S7, with 36 atoms in the cell that was calculated:
P1; a 9.158, b 10.277, c 12.171, α 109.7, β 100.1, γ 103.6
Ba 0.633 0.125 0.869
Ba 0.302 0.125 0.537
Ba 0.364 0.875 0.129
Ba 0.966 0.126 0.203
Sr 0.701 0.878 0.465
Sr 0.387 0.382 0.122
Sr 0.943 0.621 0.213
Sr 0.053 0.379 0.786
Sr 0.613 0.619 0.877
Sr 0.028 0.875 0.796
Sr 0.721 0.384 0.456
Sr 0.278 0.623 0.546
Br 0.988 0.666 0.961
Br 0.344 0.334 0.369
Br 0.712 0.827 0.187
Br 0.619 0.180 0.153
Br 0.658 0.667 0.630
Br 0.009 0.337 0.036
Br 0.370 0.827 0.845
Br 0.284 0.173 0.817
Br 0.322 0.665 0.296
Br 0.678 0.336 0.705
Br 0.040 0.828 0.520
Br 0.953 0.176 0.488
Cl 0.656 0.442 0.017
Cl 0.675 0.569 0.322
Cl 0.200 0.072 0.051
Cl 0.126 0.924 0.274
Cl 0.323 0.442 0.682
Cl 0.342 0.560 0.981
Cl 0.873 0.067 0.722
Cl 0.794 0.921 0.937
Cl 0.989 0.443 0.352
Cl 0.008 0.568 0.654
Cl 0.546 0.073 0.395
Cl 0.466 0.922 0.602
Ba has 9 Br/Cl at 3.05–3.44 Å; Sr has 9 Br/Cl at 2.92–3.49 Å.
Volume 27.97 Å³/atom. Energy +0.5 meV/atom.
By those neighbours, the Ba polyhedra share edges and faces with one another and form sheets; the Sr polyhedra share corners, edges and faces with one another and form a three-dimensional network. All the bonds between cations and anions together form a three-dimensional network.

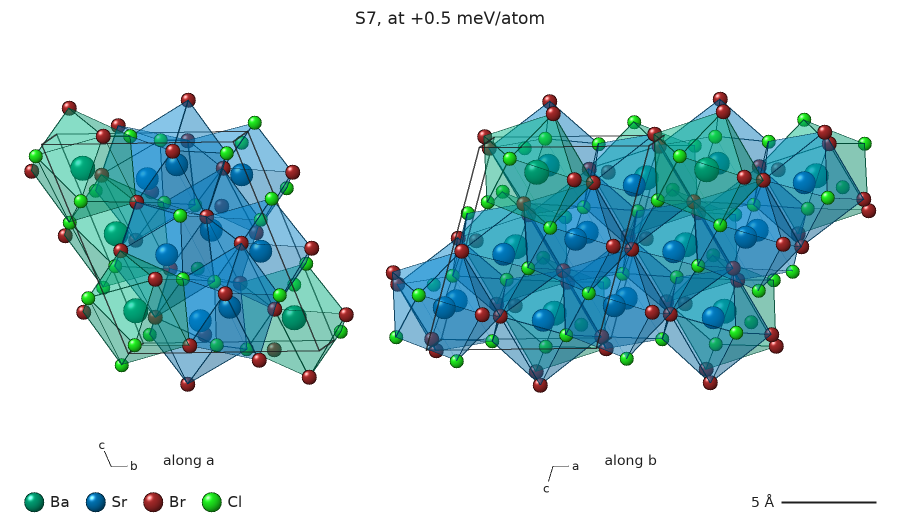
S7, at +0.5 meV/atom, seen along a (left) and along b (right), with its conventional cell outlined. Polyhedra are drawn round Ba and Sr.

S8, with 36 atoms in the cell that was calculated:
P1; a 9.153, b 10.278, c 12.178, α 110.2, β 100.0, γ 103.0
Ba 0.383 0.376 0.119
Ba 0.301 0.120 0.537
Ba 0.720 0.377 0.454
Ba 0.283 0.624 0.547
Sr 0.640 0.125 0.870
Sr 0.707 0.884 0.467
Sr 0.944 0.620 0.208
Sr 0.360 0.876 0.129
Sr 0.053 0.381 0.791
Sr 0.615 0.626 0.883
Sr 0.960 0.115 0.198
Sr 0.031 0.878 0.800
Br 0.619 0.166 0.145
Br 0.319 0.675 0.295
Br 0.001 0.329 0.030
Br 0.708 0.831 0.180
Br 0.291 0.166 0.820
Br 0.987 0.668 0.963
Br 0.680 0.330 0.708
Br 0.381 0.837 0.855
Br 0.953 0.170 0.480
Br 0.666 0.673 0.638
Br 0.337 0.323 0.368
Br 0.043 0.827 0.520
Cl 0.682 0.581 0.323
Cl 0.192 0.059 0.058
Cl 0.122 0.926 0.269
Cl 0.660 0.436 0.011
Cl 0.341 0.574 0.984
Cl 0.876 0.069 0.725
Cl 0.797 0.934 0.941
Cl 0.327 0.435 0.690
Cl 0.014 0.570 0.662
Cl 0.534 0.056 0.384
Cl 0.482 0.936 0.614
Cl 0.988 0.427 0.335
Ba has 9 Br/Cl at 3.04–3.47 Å; Sr has 9 Br/Cl at 2.93–3.53 Å.
Volume 27.98 Å³/atom. Energy +0.5 meV/atom.
By those neighbours, the Ba polyhedra share corners, edges and faces with one another and form a three-dimensional network; the Sr polyhedra share corners, edges and faces with one another and form a three-dimensional network. All the bonds between cations and anions together form a three-dimensional network.

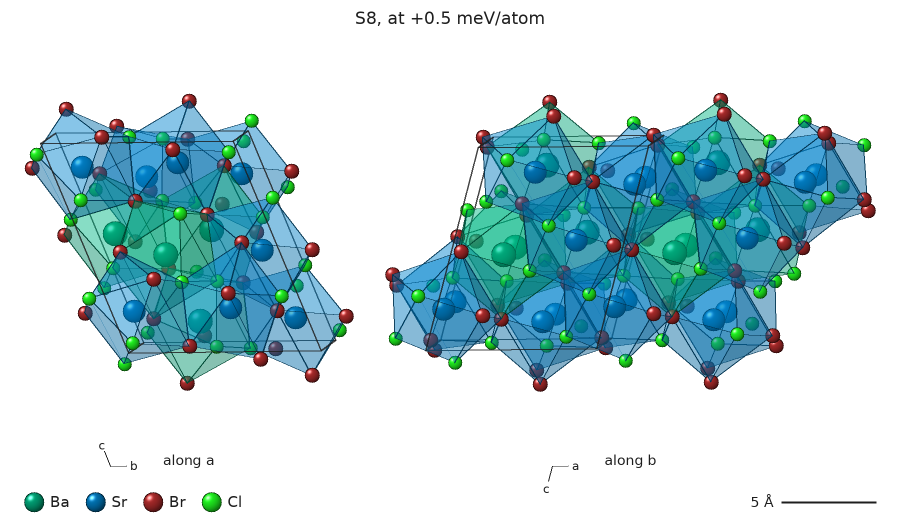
S8, at +0.5 meV/atom, seen along a (left) and along b (right), with its conventional cell outlined. Polyhedra are drawn round Ba and Sr.

S9, with 36 atoms in the cell that was calculated:
P1; a 9.156, b 10.277, c 12.172, α 109.8, β 100.1, γ 103.4
Ba 0.534 0.627 0.299
Ba 0.781 0.371 0.045
Ba 0.801 0.875 0.036
Ba 0.199 0.627 0.962
Sr 0.554 0.135 0.294
Sr 0.445 0.368 0.709
Sr 0.220 0.126 0.951
Sr 0.464 0.869 0.700
Sr 0.863 0.627 0.630
Sr 0.113 0.374 0.384
Sr 0.887 0.126 0.618
Sr 0.140 0.878 0.373
Br 0.884 0.581 0.357
Br 0.162 0.415 0.132
Br 0.453 0.924 0.976
Br 0.844 0.081 0.867
Br 0.544 0.573 0.012
Br 0.822 0.420 0.793
Br 0.119 0.917 0.644
Br 0.510 0.082 0.537
Br 0.208 0.578 0.678
Br 0.490 0.417 0.464
Br 0.797 0.924 0.325
Br 0.177 0.084 0.204
Cl 0.374 0.830 0.229
Cl 0.973 0.689 0.119
Cl 0.504 0.306 0.151
Cl 0.824 0.187 0.192
Cl 0.033 0.820 0.883
Cl 0.623 0.676 0.768
Cl 0.175 0.309 0.815
Cl 0.482 0.176 0.838
Cl 0.704 0.822 0.567
Cl 0.294 0.684 0.443
Cl 0.843 0.318 0.491
Cl 0.159 0.184 0.513
Ba has 9 Br/Cl at 3.05–3.50 Å; Sr has 9 Br/Cl at 2.92–3.56 Å.
Volume 27.97 Å³/atom. Energy +0.5 meV/atom.
By those neighbours, the Ba polyhedra share corners, edges and faces with one another and form sheets; the Sr polyhedra share corners, edges and faces with one another and form a three-dimensional network. All the bonds between cations and anions together form a three-dimensional network.

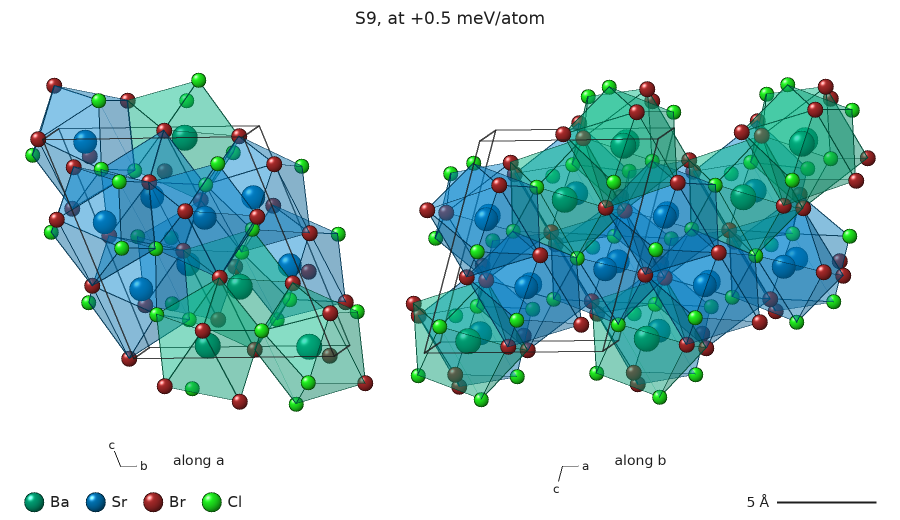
S9, at +0.5 meV/atom, seen along a (left) and along b (right), with its conventional cell outlined. Polyhedra are drawn round Ba and Sr.

S10, with 36 atoms in the cell that was calculated:
P1; a 9.156, b 10.277, c 12.173, α 109.8, β 100.1, γ 103.5
Ba 0.703 0.378 0.966
Ba 0.364 0.374 0.629
Ba 0.965 0.622 0.703
Ba 0.386 0.876 0.619
Sr 0.633 0.621 0.367
Sr 0.279 0.126 0.051
Sr 0.053 0.878 0.285
Sr 0.305 0.626 0.039
Sr 0.946 0.118 0.711
Sr 0.723 0.884 0.960
Sr 0.029 0.376 0.295
Sr 0.614 0.117 0.375
Br 0.962 0.677 0.991
Br 0.373 0.331 0.344
Br 0.676 0.831 0.202
Br 0.657 0.167 0.130
Br 0.620 0.671 0.644
Br 0.053 0.333 0.026
Br 0.344 0.832 0.874
Br 0.323 0.169 0.801
Br 0.289 0.669 0.312
Br 0.711 0.319 0.679
Br 0.003 0.834 0.536
Br 0.988 0.167 0.463
Cl 0.009 0.068 0.157
Cl 0.324 0.934 0.178
Cl 0.464 0.436 0.111
Cl 0.874 0.574 0.234
Cl 0.686 0.064 0.822
Cl 0.993 0.941 0.853
Cl 0.131 0.428 0.784
Cl 0.539 0.579 0.895
Cl 0.341 0.063 0.476
Cl 0.662 0.933 0.508
Cl 0.788 0.424 0.434
Cl 0.191 0.560 0.549
Ba has 9 Br/Cl at 3.04–3.46 Å; Sr has 9 Br/Cl at 2.91–3.54 Å.
Volume 27.97 Å³/atom. Energy +0.5 meV/atom.
By those neighbours, the Ba polyhedra share corners, edges and faces with one another and form sheets; the Sr polyhedra share corners, edges and faces with one another and form a three-dimensional network. All the bonds between cations and anions together form a three-dimensional network.

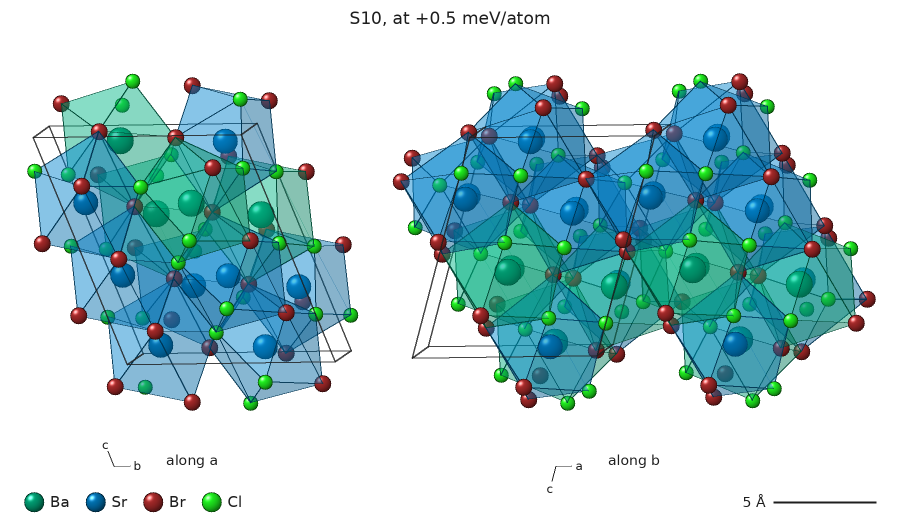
S10, at +0.5 meV/atom, seen along a (left) and along b (right), with its conventional cell outlined. Polyhedra are drawn round Ba and Sr.

S11, with 36 atoms in the cell that was calculated:
P1; a 9.154, b 10.275, c 12.181, α 110.3, β 100.1, γ 102.8
Ba 0.530 0.876 0.297
Ba 0.784 0.624 0.047
Ba 0.448 0.623 0.712
Ba 0.885 0.378 0.621
Sr 0.807 0.126 0.036
Sr 0.552 0.378 0.287
Sr 0.463 0.115 0.702
Sr 0.202 0.884 0.966
Sr 0.221 0.375 0.954
Sr 0.135 0.123 0.368
Sr 0.870 0.883 0.634
Sr 0.111 0.622 0.378
Br 0.162 0.671 0.135
Br 0.175 0.334 0.200
Br 0.457 0.166 0.981
Br 0.884 0.834 0.353
Br 0.833 0.679 0.798
Br 0.849 0.328 0.875
Br 0.121 0.169 0.648
Br 0.548 0.835 0.016
Br 0.487 0.668 0.460
Br 0.503 0.324 0.528
Br 0.789 0.170 0.314
Br 0.210 0.830 0.685
Cl 0.824 0.428 0.185
Cl 0.506 0.556 0.150
Cl 0.972 0.942 0.110
Cl 0.364 0.073 0.222
Cl 0.486 0.419 0.842
Cl 0.181 0.572 0.831
Cl 0.640 0.940 0.778
Cl 0.040 0.068 0.891
Cl 0.153 0.430 0.504
Cl 0.840 0.576 0.484
Cl 0.292 0.935 0.446
Cl 0.699 0.065 0.565
Ba has 9 Br/Cl at 3.05–3.45 Å; Sr has 9 Br/Cl at 2.92–3.53 Å.
Volume 27.98 Å³/atom. Energy +0.5 meV/atom.
By those neighbours, the Ba polyhedra share corners, edges and faces with one another and form a three-dimensional network; the Sr polyhedra share corners, edges and faces with one another and form a three-dimensional network. All the bonds between cations and anions together form a three-dimensional network.

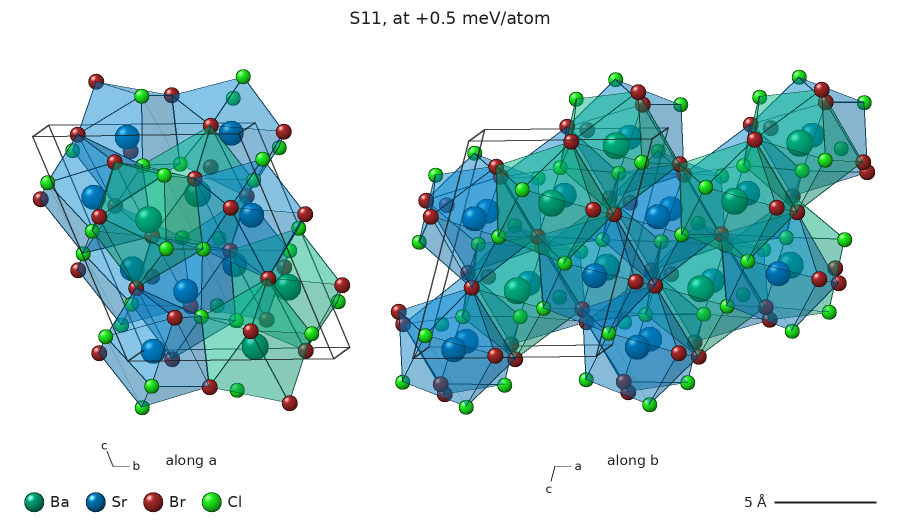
S11, at +0.5 meV/atom, seen along a (left) and along b (right), with its conventional cell outlined. Polyhedra are drawn round Ba and Sr.

S12, with 36 atoms in the cell that was calculated:
P1; a 9.158, b 10.276, c 12.167, α 110.1, β 100.1, γ 102.9
Ba 0.633 0.875 0.118
Ba 0.213 0.618 0.200
Ba 0.969 0.876 0.455
Ba 0.533 0.126 0.549
Sr 0.611 0.373 0.130
Sr 0.194 0.123 0.209
Sr 0.281 0.377 0.797
Sr 0.303 0.876 0.788
Sr 0.886 0.623 0.868
Sr 0.863 0.121 0.879
Sr 0.954 0.383 0.467
Sr 0.552 0.618 0.537
Br 0.864 0.665 0.144
Br 0.587 0.822 0.370
Br 0.631 0.335 0.852
Br 0.571 0.171 0.294
Br 0.538 0.665 0.814
Br 0.251 0.829 0.030
Br 0.296 0.334 0.523
Br 0.238 0.169 0.967
Br 0.208 0.670 0.488
Br 0.928 0.829 0.707
Br 0.955 0.326 0.181
Br 0.914 0.173 0.634
Cl 0.590 0.071 0.981
Cl 0.383 0.427 0.280
Cl 0.909 0.934 0.011
Cl 0.781 0.558 0.388
Cl 0.264 0.069 0.664
Cl 0.042 0.427 0.934
Cl 0.577 0.925 0.683
Cl 0.447 0.555 0.053
Cl 0.931 0.079 0.323
Cl 0.724 0.441 0.610
Cl 0.237 0.938 0.341
Cl 0.121 0.568 0.726
Ba has 9 Br/Cl at 3.05–3.48 Å; Sr has 9 Br/Cl at 2.91–3.50 Å.
Volume 27.97 Å³/atom. Energy +0.5 meV/atom.
By those neighbours, the Ba polyhedra share corners, edges and faces with one another and form chains; the Sr polyhedra share corners, edges and faces with one another and form a three-dimensional network. All the bonds between cations and anions together form a three-dimensional network.

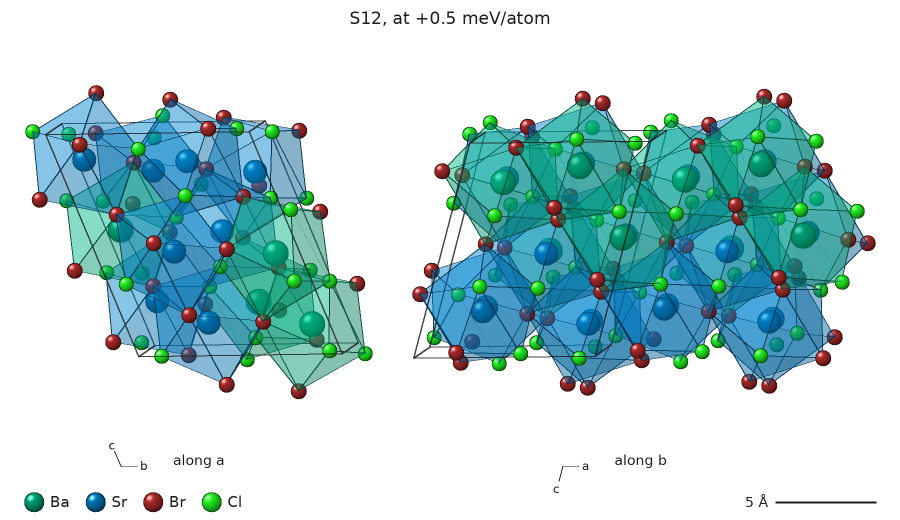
S12, at +0.5 meV/atom, seen along a (left) and along b (right), with its conventional cell outlined. Polyhedra are drawn round Ba and Sr.

S13, with 36 atoms in the cell that was calculated:
P1; a 9.154, b 10.276, c 12.181, α 109.9, β 100.0, γ 103.4
Ba 0.616 0.626 0.380
Ba 0.303 0.128 0.038
Ba 0.949 0.625 0.714
Ba 0.219 0.875 0.453
Sr 0.280 0.628 0.047
Sr 0.554 0.875 0.788
Sr 0.969 0.135 0.707
Sr 0.528 0.375 0.797
Sr 0.878 0.867 0.118
Sr 0.865 0.366 0.126
Sr 0.640 0.126 0.369
Sr 0.196 0.369 0.462
Br 0.540 0.918 0.063
Br 0.623 0.576 0.095
Br 0.904 0.416 0.878
Br 0.263 0.086 0.293
Br 0.869 0.923 0.395
Br 0.966 0.573 0.431
Br 0.240 0.424 0.217
Br 0.593 0.084 0.618
Br 0.211 0.925 0.737
Br 0.300 0.584 0.773
Br 0.573 0.414 0.548
Br 0.920 0.080 0.951
Cl 0.115 0.815 0.983
Cl 0.710 0.684 0.860
Cl 0.256 0.323 0.902
Cl 0.239 0.192 0.603
Cl 0.450 0.819 0.300
Cl 0.039 0.674 0.185
Cl 0.605 0.313 0.238
Cl 0.578 0.186 0.926
Cl 0.789 0.830 0.646
Cl 0.384 0.679 0.534
Cl 0.927 0.309 0.564
Cl 0.910 0.179 0.260
Ba has 9 Br/Cl at 3.04–3.46 Å; Sr has 9 Br/Cl at 2.92–3.53 Å.
Volume 27.98 Å³/atom. Energy +0.6 meV/atom.
By those neighbours, the Ba polyhedra share corners, edges and faces with one another and form a three-dimensional network; the Sr polyhedra share corners, edges and faces with one another and form a three-dimensional network. All the bonds between cations and anions together form a three-dimensional network.

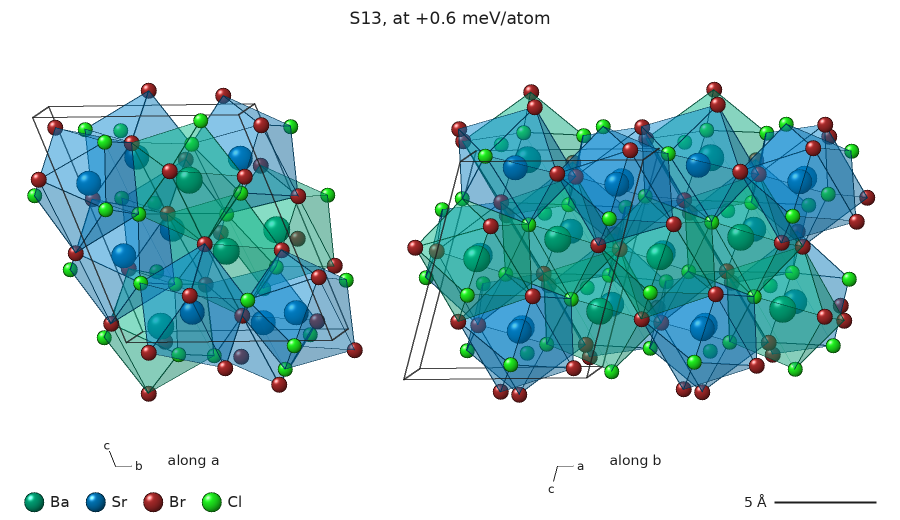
S13, at +0.6 meV/atom, seen along a (left) and along b (right), with its conventional cell outlined. Polyhedra are drawn round Ba and Sr.

S14, with 36 atoms in the cell that was calculated:
P-1; a 9.157, b 10.275, c 12.181, α 110.1, β 100.1, γ 103.0
Ba 2i 0.052 0.879 0.289
Ba 2i 0.303 0.626 0.036
Sr 2i 0.631 0.617 0.371
Sr 2i 0.721 0.879 0.955
Sr 2i 0.032 0.378 0.301
Sr 2i 0.614 0.125 0.381
Br 2i 0.288 0.668 0.320
Br 2i 0.011 0.825 0.540
Br 2i 0.657 0.165 0.132
Br 2i 0.047 0.328 0.019
Br 2i 0.623 0.669 0.645
Br 2i 0.673 0.830 0.199
Cl 2i 0.202 0.568 0.557
Cl 2i 0.650 0.926 0.503
Cl 2i 0.010 0.074 0.150
Cl 2i 0.537 0.571 0.884
Cl 2i 0.134 0.436 0.768
Cl 2i 0.330 0.945 0.184
Ba has 9 Br/Cl at 3.05–3.45 Å; Sr has 9 Br/Cl at 2.92–3.52 Å.
Volume 27.98 Å³/atom. Energy +0.6 meV/atom.
By those neighbours, the Ba polyhedra share corners, edges and faces with one another and form sheets; the Sr polyhedra share corners, edges and faces with one another and form a three-dimensional network. All the bonds between cations and anions together form a three-dimensional network.

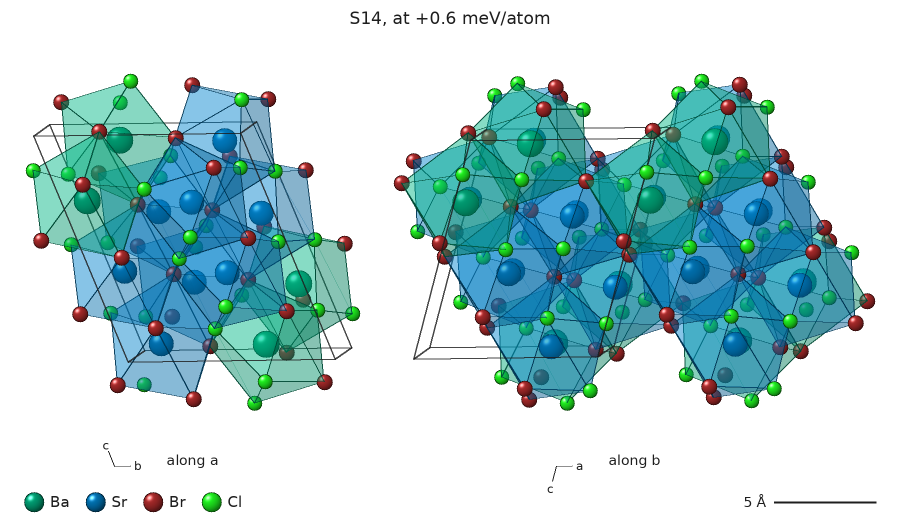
S14, at +0.6 meV/atom, seen along a (left) and along b (right), with its conventional cell outlined. Polyhedra are drawn round Ba and Sr.

S15, with 36 atoms in the cell that was calculated:
P1; a 9.164, b 10.276, c 12.174, α 110.2, β 100.1, γ 103.0
Ba 0.645 0.634 0.294
Ba 0.063 0.889 0.212
Ba 0.396 0.889 0.546
Ba 0.291 0.136 0.969
Sr 0.375 0.392 0.558
Sr 0.958 0.140 0.642
Sr 0.039 0.386 0.224
Sr 0.313 0.634 0.957
Sr 0.729 0.890 0.878
Sr 0.626 0.134 0.303
Sr 0.713 0.395 0.888
Sr 0.977 0.631 0.627
Br 0.682 0.843 0.124
Br 0.331 0.186 0.717
Br 0.057 0.348 0.941
Br 0.966 0.683 0.905
Br 0.352 0.837 0.795
Br 0.002 0.183 0.393
Br 0.726 0.346 0.615
Br 0.630 0.679 0.578
Br 0.016 0.840 0.464
Br 0.672 0.182 0.060
Br 0.383 0.341 0.275
Br 0.294 0.677 0.238
Cl 0.363 0.091 0.413
Cl 0.675 0.956 0.442
Cl 0.879 0.568 0.145
Cl 0.143 0.447 0.701
Cl 0.012 0.082 0.075
Cl 0.341 0.941 0.106
Cl 0.547 0.581 0.815
Cl 0.810 0.439 0.371
Cl 0.693 0.087 0.754
Cl 0.992 0.939 0.764
Cl 0.206 0.571 0.481
Cl 0.478 0.449 0.026
Ba has 9 Br/Cl at 3.05–3.46 Å; Sr has 9 Br/Cl at 2.92–3.53 Å.
Volume 27.98 Å³/atom. Energy +0.6 meV/atom.
By those neighbours, the Ba polyhedra share corners, edges and faces with one another and form a three-dimensional network; the Sr polyhedra share corners, edges and faces with one another and form a three-dimensional network. All the bonds between cations and anions together form a three-dimensional network.

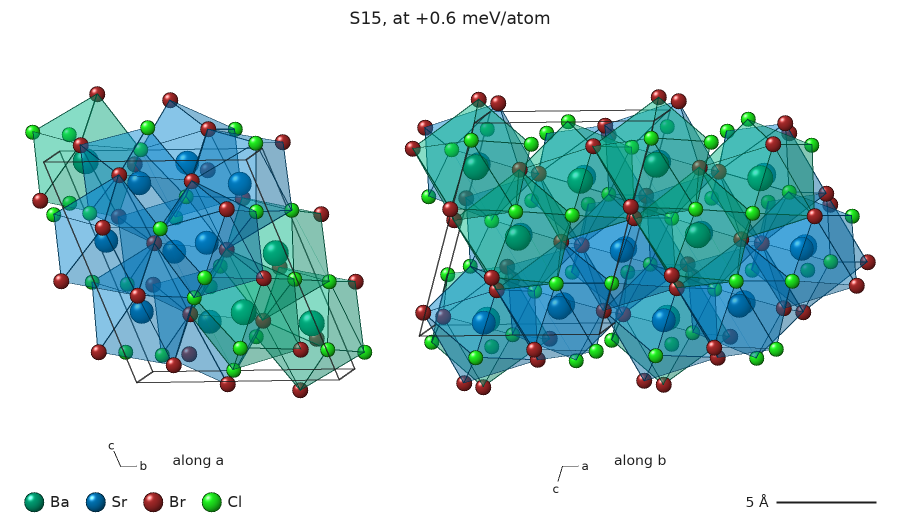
S15, at +0.6 meV/atom, seen along a (left) and along b (right), with its conventional cell outlined. Polyhedra are drawn round Ba and Sr.

S16, with 36 atoms in the cell that was calculated:
P1; a 9.156, b 10.281, c 12.178, α 110.0, β 100.0, γ 103.3
Ba 0.800 0.865 0.044
Ba 0.202 0.620 0.971
Ba 0.223 0.121 0.960
Ba 0.120 0.370 0.389
Sr 0.545 0.629 0.310
Sr 0.780 0.366 0.053
Sr 0.558 0.127 0.300
Sr 0.452 0.361 0.716
Sr 0.473 0.868 0.708
Sr 0.865 0.619 0.636
Sr 0.890 0.119 0.626
Sr 0.144 0.867 0.379
Br 0.884 0.580 0.365
Br 0.160 0.415 0.137
Br 0.456 0.917 0.986
Br 0.839 0.077 0.874
Br 0.550 0.567 0.028
Br 0.825 0.413 0.806
Br 0.127 0.909 0.653
Br 0.516 0.076 0.545
Br 0.213 0.578 0.687
Br 0.502 0.414 0.474
Br 0.797 0.918 0.331
Br 0.182 0.068 0.213
Cl 0.383 0.819 0.238
Cl 0.969 0.674 0.126
Cl 0.520 0.319 0.170
Cl 0.819 0.180 0.187
Cl 0.027 0.805 0.890
Cl 0.624 0.669 0.776
Cl 0.179 0.308 0.817
Cl 0.499 0.179 0.851
Cl 0.709 0.813 0.569
Cl 0.313 0.685 0.450
Cl 0.843 0.309 0.499
Cl 0.164 0.171 0.522
Ba has 9 Br/Cl at 3.05–3.49 Å; Sr has 9 Br/Cl at 2.91–3.53 Å.
Volume 27.98 Å³/atom. Energy +0.6 meV/atom.
By those neighbours, the Ba polyhedra share corners, edges and faces with one another and form a three-dimensional network; the Sr polyhedra share corners, edges and faces with one another and form a three-dimensional network. All the bonds between cations and anions together form a three-dimensional network.

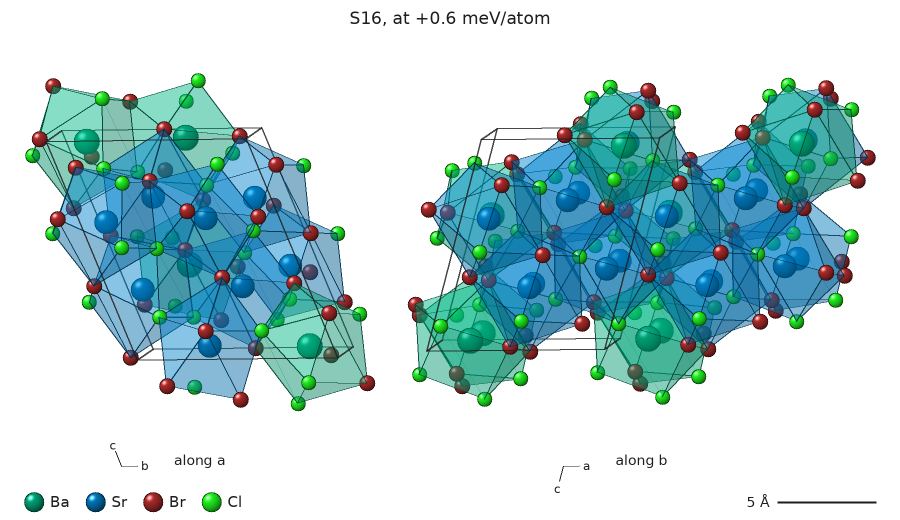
S16, at +0.6 meV/atom, seen along a (left) and along b (right), with its conventional cell outlined. Polyhedra are drawn round Ba and Sr.

S17, with 36 atoms in the cell that was calculated:
P1; a 9.154, b 10.275, c 12.181, α 109.9, β 100.1, γ 103.3
Ba 0.211 0.918 0.228
Ba 0.961 0.173 0.483
Ba 0.567 0.425 0.556
Ba 0.297 0.176 0.817
Sr 0.650 0.677 0.138
Sr 0.633 0.180 0.149
Sr 0.232 0.421 0.220
Sr 0.986 0.675 0.473
Sr 0.544 0.916 0.563
Sr 0.318 0.681 0.809
Sr 0.899 0.421 0.890
Sr 0.875 0.923 0.900
Br 0.592 0.968 0.319
Br 0.554 0.474 0.840
Br 0.609 0.635 0.390
Br 0.648 0.130 0.876
Br 0.920 0.963 0.651
Br 0.889 0.469 0.165
Br 0.941 0.632 0.720
Br 0.973 0.128 0.197
Br 0.252 0.965 0.977
Br 0.218 0.469 0.499
Br 0.274 0.625 0.054
Br 0.311 0.122 0.533
Cl 0.935 0.853 0.336
Cl 0.472 0.373 0.084
Cl 0.059 0.233 0.964
Cl 0.256 0.724 0.367
Cl 0.275 0.858 0.668
Cl 0.800 0.369 0.403
Cl 0.396 0.233 0.287
Cl 0.588 0.741 0.706
Cl 0.604 0.869 0.010
Cl 0.132 0.378 0.748
Cl 0.727 0.227 0.636
Cl 0.912 0.726 0.024
Ba has 9 Br/Cl at 3.06–3.46 Å; Sr has 9 Br/Cl at 2.92–3.51 Å.
Volume 27.98 Å³/atom. Energy +0.6 meV/atom.
By those neighbours, the Ba polyhedra share corners, edges and faces with one another and form sheets; the Sr polyhedra share corners, edges and faces with one another and form a three-dimensional network. All the bonds between cations and anions together form a three-dimensional network.

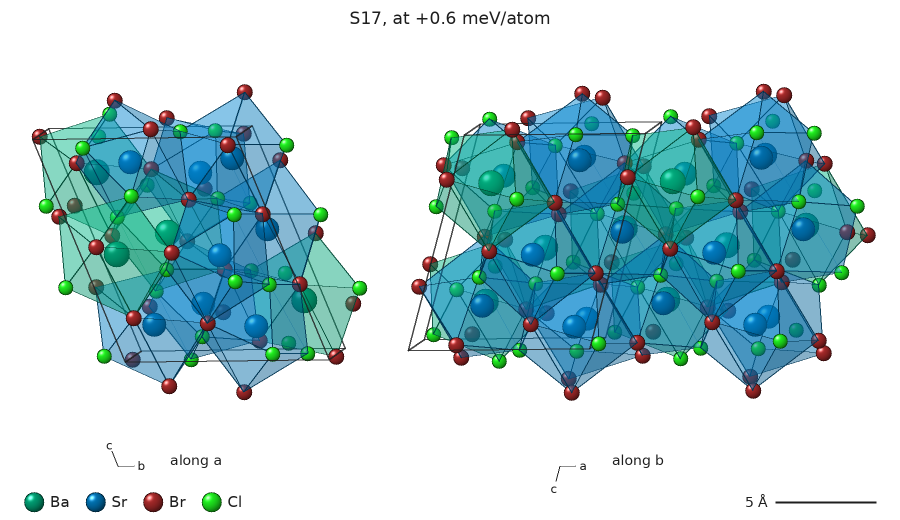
S17, at +0.6 meV/atom, seen along a (left) and along b (right), with its conventional cell outlined. Polyhedra are drawn round Ba and Sr.

S18, with 36 atoms in the cell that was calculated:
P1; a 9.156, b 10.277, c 12.172, α 110.1, β 100.1, γ 103.0
Ba 0.050 0.874 0.284
Ba 0.369 0.381 0.632
Ba 0.949 0.124 0.715
Ba 0.387 0.876 0.621
Sr 0.700 0.380 0.967
Sr 0.630 0.616 0.366
Sr 0.281 0.124 0.048
Sr 0.306 0.625 0.037
Sr 0.721 0.879 0.957
Sr 0.026 0.375 0.296
Sr 0.965 0.620 0.702
Sr 0.614 0.119 0.374
Br 0.956 0.666 0.983
Br 0.373 0.331 0.344
Br 0.669 0.830 0.199
Br 0.657 0.169 0.133
Br 0.628 0.675 0.649
Br 0.048 0.336 0.021
Br 0.347 0.830 0.873
Br 0.331 0.174 0.804
Br 0.286 0.664 0.311
Br 0.718 0.332 0.689
Br 0.002 0.824 0.536
Br 0.987 0.173 0.460
Cl 0.008 0.072 0.149
Cl 0.327 0.935 0.176
Cl 0.465 0.433 0.107
Cl 0.860 0.558 0.225
Cl 0.681 0.071 0.831
Cl 0.995 0.926 0.851
Cl 0.136 0.444 0.782
Cl 0.544 0.573 0.899
Cl 0.351 0.070 0.483
Cl 0.656 0.928 0.503
Cl 0.790 0.430 0.443
Cl 0.188 0.563 0.552
Ba has 9 Br/Cl at 3.03–3.49 Å; Sr has 9 Br/Cl at 2.92–3.53 Å.
Volume 27.97 Å³/atom. Energy +0.6 meV/atom.
By those neighbours, the Ba polyhedra share corners, edges and faces with one another and form sheets; the Sr polyhedra share corners, edges and faces with one another and form a three-dimensional network. All the bonds between cations and anions together form a three-dimensional network.

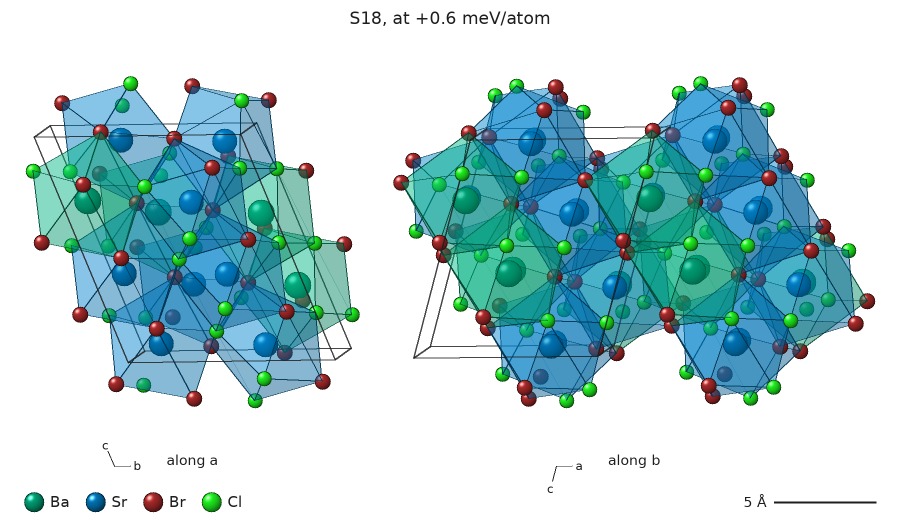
S18, at +0.6 meV/atom, seen along a (left) and along b (right), with its conventional cell outlined. Polyhedra are drawn round Ba and Sr.

S19, with 36 atoms in the cell that was calculated:
P1; a 9.152, b 10.275, c 12.184, α 110.3, β 100.0, γ 102.9
Ba 0.883 0.878 0.118
Ba 0.446 0.123 0.209
Ba 0.524 0.376 0.792
Ba 0.545 0.877 0.782
Sr 0.870 0.386 0.131
Sr 0.463 0.618 0.199
Sr 0.124 0.616 0.863
Sr 0.106 0.122 0.873
Sr 0.192 0.377 0.461
Sr 0.801 0.625 0.531
Sr 0.216 0.875 0.449
Sr 0.779 0.121 0.541
Br 0.121 0.670 0.147
Br 0.209 0.332 0.184
Br 0.481 0.172 0.958
Br 0.844 0.831 0.372
Br 0.785 0.670 0.809
Br 0.877 0.331 0.847
Br 0.150 0.169 0.627
Br 0.499 0.820 0.030
Br 0.451 0.664 0.476
Br 0.543 0.336 0.511
Br 0.829 0.176 0.300
Br 0.163 0.832 0.692
Cl 0.638 0.440 0.273
Cl 0.698 0.564 0.059
Cl 0.491 0.924 0.343
Cl 0.844 0.081 0.987
Cl 0.287 0.434 0.943
Cl 0.348 0.564 0.716
Cl 0.151 0.928 0.999
Cl 0.505 0.064 0.639
Cl 0.956 0.432 0.604
Cl 0.035 0.568 0.388
Cl 0.822 0.935 0.675
Cl 0.178 0.070 0.326
Ba has 9 Br/Cl at 3.04–3.46 Å; Sr has 9 Br/Cl at 2.92–3.55 Å.
Volume 27.98 Å³/atom. Energy +0.7 meV/atom.

S20, with 36 atoms in the cell that was calculated:
P-1; a 9.153, b 10.277, c 12.178, α 109.9, β 100.1, γ 103.3
Ba 2i 0.219 0.378 0.953
Ba 2i 0.201 0.878 0.963
Sr 2i 0.885 0.373 0.615
Sr 2i 0.859 0.874 0.627
Sr 2i 0.465 0.119 0.698
Sr 2i 0.445 0.618 0.706
Br 2i 0.820 0.669 0.792
Br 2i 0.793 0.168 0.324
Br 2i 0.455 0.176 0.980
Br 2i 0.882 0.834 0.357
Br 2i 0.165 0.673 0.137
Br 2i 0.491 0.669 0.465
Cl 2i 0.172 0.564 0.809
Cl 2i 0.700 0.067 0.559
Cl 2i 0.487 0.429 0.836
Cl 2i 0.025 0.061 0.881
Cl 2i 0.620 0.926 0.769
Cl 2i 0.843 0.567 0.489
Ba has 9 Br/Cl at 3.04–3.48 Å; Sr has 9 Br/Cl at 2.92–3.51 Å.
Volume 27.97 Å³/atom. Energy +0.7 meV/atom.

S21, with 36 atoms in the cell that was calculated:
P1; a 9.156, b 10.275, c 12.174, α 110.2, β 100.1, γ 102.9
Ba 0.782 0.871 0.544
Ba 0.217 0.622 0.451
Ba 0.532 0.125 0.797
Ba 0.883 0.625 0.119
Sr 0.112 0.871 0.879
Sr 0.799 0.367 0.533
Sr 0.201 0.132 0.463
Sr 0.554 0.625 0.788
Sr 0.462 0.364 0.200
Sr 0.862 0.124 0.130
Sr 0.444 0.871 0.209
Sr 0.138 0.374 0.867
Br 0.177 0.580 0.706
Br 0.208 0.079 0.182
Br 0.791 0.418 0.814
Br 0.488 0.916 0.965
Br 0.835 0.571 0.369
Br 0.886 0.083 0.853
Br 0.455 0.414 0.478
Br 0.161 0.922 0.634
Br 0.501 0.576 0.028
Br 0.545 0.079 0.513
Br 0.118 0.414 0.145
Br 0.820 0.922 0.292
Cl 0.027 0.307 0.387
Cl 0.513 0.808 0.656
Cl 0.971 0.189 0.609
Cl 0.160 0.684 0.011
Cl 0.697 0.312 0.064
Cl 0.181 0.828 0.322
Cl 0.627 0.179 0.274
Cl 0.826 0.673 0.682
Cl 0.366 0.320 0.719
Cl 0.840 0.821 0.981
Cl 0.293 0.184 0.944
Cl 0.487 0.675 0.333
Ba has 9 Br/Cl at 3.03–3.45 Å; Sr has 9 Br/Cl at 2.91–3.52 Å.
Volume 27.97 Å³/atom. Energy +0.7 meV/atom.

S22, with 36 atoms in the cell that was calculated:
P1; a 9.160, b 10.277, c 12.173, α 110.0, β 100.1, γ 103.2
Ba 0.536 0.628 0.301
Ba 0.779 0.370 0.047
Ba 0.197 0.627 0.964
Ba 0.115 0.370 0.382
Sr 0.554 0.129 0.294
Sr 0.799 0.870 0.034
Sr 0.447 0.369 0.714
Sr 0.218 0.122 0.951
Sr 0.469 0.871 0.705
Sr 0.864 0.626 0.634
Sr 0.887 0.124 0.622
Sr 0.137 0.874 0.373
Br 0.883 0.580 0.357
Br 0.161 0.418 0.129
Br 0.455 0.919 0.978
Br 0.842 0.078 0.870
Br 0.547 0.578 0.015
Br 0.822 0.419 0.795
Br 0.120 0.912 0.650
Br 0.513 0.081 0.540
Br 0.211 0.579 0.683
Br 0.498 0.418 0.470
Br 0.795 0.923 0.322
Br 0.175 0.077 0.201
Cl 0.371 0.828 0.231
Cl 0.965 0.693 0.117
Cl 0.502 0.306 0.154
Cl 0.815 0.170 0.180
Cl 0.027 0.820 0.890
Cl 0.628 0.679 0.776
Cl 0.175 0.308 0.818
Cl 0.481 0.176 0.841
Cl 0.707 0.820 0.568
Cl 0.301 0.692 0.448
Cl 0.840 0.314 0.492
Cl 0.161 0.176 0.519
Ba has 9 Br/Cl at 3.06–3.47 Å; Sr has 9 Br/Cl at 2.92–3.52 Å.
Volume 27.98 Å³/atom. Energy +0.7 meV/atom.

S23, with 36 atoms in the cell that was calculated:
P1; a 9.154, b 10.274, c 12.179, α 109.9, β 100.1, γ 103.3
Ba 0.695 0.373 0.962
Ba 0.053 0.881 0.290
Ba 0.301 0.625 0.035
Ba 0.033 0.376 0.299
Sr 0.633 0.621 0.373
Sr 0.278 0.118 0.041
Sr 0.367 0.380 0.631
Sr 0.947 0.119 0.711
Sr 0.720 0.877 0.951
Sr 0.968 0.622 0.701
Sr 0.614 0.125 0.383
Sr 0.388 0.877 0.621
Br 0.952 0.673 0.978
Br 0.383 0.330 0.358
Br 0.672 0.833 0.200
Br 0.656 0.164 0.129
Br 0.623 0.669 0.647
Br 0.044 0.324 0.011
Br 0.343 0.836 0.869
Br 0.322 0.169 0.798
Br 0.295 0.676 0.323
Br 0.713 0.330 0.681
Br 0.011 0.830 0.542
Br 0.989 0.171 0.466
Cl 0.009 0.064 0.143
Cl 0.330 0.945 0.184
Cl 0.461 0.428 0.117
Cl 0.861 0.569 0.229
Cl 0.676 0.057 0.813
Cl 0.989 0.930 0.844
Cl 0.127 0.427 0.768
Cl 0.534 0.571 0.885
Cl 0.352 0.073 0.496
Cl 0.660 0.931 0.511
Cl 0.795 0.434 0.446
Cl 0.207 0.573 0.566
Ba has 9 Br/Cl at 3.03–3.49 Å; Sr has 9 Br/Cl at 2.92–3.55 Å.
Volume 27.97 Å³/atom. Energy +0.7 meV/atom.

S24, with 36 atoms in the cell that was calculated:
P1; a 9.161, b 10.277, c 12.171, α 110.0, β 100.1, γ 103.2
Ba 0.544 0.620 0.304
Ba 0.794 0.367 0.052
Ba 0.213 0.624 0.969
Ba 0.898 0.120 0.625
Sr 0.566 0.125 0.296
Sr 0.815 0.869 0.040
Sr 0.459 0.364 0.716
Sr 0.233 0.118 0.958
Sr 0.475 0.860 0.707
Sr 0.875 0.622 0.637
Sr 0.125 0.366 0.385
Sr 0.150 0.870 0.376
Br 0.896 0.577 0.360
Br 0.173 0.412 0.138
Br 0.471 0.917 0.985
Br 0.857 0.072 0.879
Br 0.563 0.576 0.021
Br 0.835 0.419 0.800
Br 0.132 0.909 0.652
Br 0.516 0.074 0.540
Br 0.221 0.570 0.684
Br 0.502 0.412 0.471
Br 0.805 0.915 0.322
Br 0.187 0.078 0.206
Cl 0.383 0.824 0.236
Cl 0.980 0.689 0.120
Cl 0.516 0.301 0.156
Cl 0.836 0.172 0.191
Cl 0.043 0.815 0.892
Cl 0.640 0.674 0.782
Cl 0.198 0.308 0.828
Cl 0.497 0.169 0.843
Cl 0.710 0.807 0.571
Cl 0.305 0.678 0.449
Cl 0.854 0.317 0.490
Cl 0.174 0.179 0.516
Ba has 9 Br/Cl at 3.04–3.47 Å; Sr has 9 Br/Cl at 2.92–3.50 Å.
Volume 27.97 Å³/atom. Energy +0.8 meV/atom.

S25, with 36 atoms in the cell that was calculated:
P1; a 9.163, b 10.277, c 12.175, α 110.2, β 100.0, γ 103.1
Ba 0.792 0.368 0.053
Ba 0.214 0.624 0.970
Ba 0.127 0.367 0.384
Ba 0.897 0.117 0.625
Sr 0.547 0.625 0.304
Sr 0.563 0.124 0.295
Sr 0.812 0.864 0.039
Sr 0.461 0.363 0.716
Sr 0.234 0.119 0.959
Sr 0.476 0.861 0.707
Sr 0.873 0.620 0.637
Sr 0.150 0.867 0.376
Br 0.889 0.579 0.359
Br 0.175 0.415 0.134
Br 0.467 0.918 0.985
Br 0.855 0.070 0.877
Br 0.564 0.578 0.027
Br 0.834 0.418 0.801
Br 0.133 0.905 0.652
Br 0.518 0.075 0.541
Br 0.222 0.572 0.686
Br 0.508 0.414 0.473
Br 0.803 0.911 0.322
Br 0.189 0.070 0.203
Cl 0.390 0.819 0.237
Cl 0.981 0.688 0.120
Cl 0.516 0.311 0.163
Cl 0.826 0.165 0.184
Cl 0.040 0.814 0.892
Cl 0.638 0.674 0.782
Cl 0.198 0.308 0.827
Cl 0.497 0.170 0.845
Cl 0.706 0.802 0.564
Cl 0.316 0.683 0.447
Cl 0.849 0.314 0.491
Cl 0.176 0.172 0.519
Ba has 9 Br/Cl at 3.05–3.46 Å; Sr has 9 Br/Cl at 2.92–3.49 Å.
Volume 27.98 Å³/atom. Energy +0.8 meV/atom.

S26, with 36 atoms in the cell that was calculated:
P1; a 9.156, b 10.276, c 12.179, α 110.1, β 100.0, γ 103.1
Ba 0.639 0.120 0.872
Ba 0.387 0.373 0.124
Ba 0.367 0.872 0.134
Ba 0.284 0.616 0.548
Sr 0.057 0.371 0.789
Sr 0.618 0.613 0.879
Sr 0.030 0.868 0.800
Sr 0.948 0.620 0.218
Sr 0.966 0.113 0.206
Sr 0.725 0.375 0.459
Sr 0.710 0.881 0.469
Sr 0.305 0.116 0.538
Br 0.683 0.328 0.707
Br 0.992 0.661 0.967
Br 0.050 0.828 0.523
Br 0.286 0.161 0.815
Br 0.007 0.329 0.037
Br 0.322 0.667 0.297
Br 0.375 0.824 0.849
Br 0.627 0.168 0.157
Br 0.346 0.318 0.374
Br 0.668 0.666 0.639
Br 0.719 0.826 0.193
Br 0.961 0.168 0.487
Cl 0.799 0.920 0.949
Cl 0.346 0.560 0.980
Cl 0.329 0.420 0.684
Cl 0.878 0.060 0.726
Cl 0.130 0.930 0.284
Cl 0.685 0.571 0.334
Cl 0.666 0.440 0.021
Cl 0.189 0.059 0.057
Cl 0.473 0.930 0.604
Cl 0.008 0.559 0.658
Cl 0.986 0.421 0.342
Cl 0.545 0.069 0.401
Ba has 9 Br/Cl at 3.05–3.47 Å; Sr has 9 Br/Cl at 2.92–3.55 Å.
Volume 27.98 Å³/atom. Energy +0.8 meV/atom.

S27, with 36 atoms in the cell that was calculated:
P1; a 9.160, b 10.277, c 12.172, α 110.2, β 100.1, γ 102.9
Ba 0.274 0.111 0.039
Ba 0.609 0.111 0.371
Ba 0.942 0.111 0.704
Ba 0.694 0.367 0.956
Sr 0.630 0.609 0.362
Sr 0.713 0.864 0.946
Sr 0.029 0.370 0.292
Sr 0.963 0.611 0.693
Sr 0.047 0.866 0.281
Sr 0.359 0.368 0.623
Sr 0.295 0.611 0.027
Sr 0.378 0.861 0.610
Br 0.281 0.655 0.309
Br 0.007 0.817 0.528
Br 0.658 0.160 0.122
Br 0.044 0.321 0.013
Br 0.614 0.652 0.638
Br 0.336 0.818 0.858
Br 0.993 0.162 0.455
Br 0.372 0.321 0.346
Br 0.951 0.660 0.974
Br 0.672 0.815 0.191
Br 0.323 0.161 0.787
Br 0.705 0.321 0.673
Cl 0.197 0.555 0.550
Cl 0.644 0.909 0.502
Cl 0.998 0.055 0.149
Cl 0.799 0.428 0.435
Cl 0.524 0.561 0.880
Cl 0.976 0.911 0.837
Cl 0.332 0.054 0.482
Cl 0.129 0.429 0.769
Cl 0.868 0.562 0.224
Cl 0.311 0.910 0.171
Cl 0.663 0.045 0.809
Cl 0.460 0.432 0.107
Ba has 9 Br/Cl at 3.06–3.45 Å; Sr has 9 Br/Cl at 2.92–3.46 Å.
Volume 27.98 Å³/atom. Energy +0.8 meV/atom.

S28, with 36 atoms in the cell that was calculated:
P1; a 9.154, b 10.270, c 12.185, α 110.1, β 100.1, γ 103.1
Ba 0.552 0.129 0.290
Ba 0.798 0.872 0.034
Ba 0.195 0.624 0.963
Ba 0.116 0.374 0.381
Sr 0.537 0.631 0.302
Sr 0.774 0.371 0.043
Sr 0.447 0.368 0.712
Sr 0.220 0.129 0.952
Sr 0.469 0.874 0.702
Sr 0.864 0.629 0.631
Sr 0.888 0.124 0.621
Sr 0.134 0.868 0.372
Br 0.876 0.582 0.356
Br 0.154 0.414 0.125
Br 0.449 0.923 0.979
Br 0.840 0.084 0.866
Br 0.545 0.576 0.017
Br 0.820 0.420 0.800
Br 0.122 0.915 0.647
Br 0.514 0.081 0.545
Br 0.214 0.582 0.683
Br 0.498 0.425 0.468
Br 0.792 0.921 0.323
Br 0.171 0.074 0.197
Cl 0.369 0.814 0.231
Cl 0.963 0.679 0.117
Cl 0.506 0.324 0.152
Cl 0.819 0.189 0.176
Cl 0.032 0.820 0.884
Cl 0.624 0.677 0.768
Cl 0.176 0.308 0.814
Cl 0.488 0.182 0.847
Cl 0.704 0.818 0.560
Cl 0.306 0.690 0.444
Cl 0.848 0.320 0.499
Cl 0.162 0.175 0.514
Ba has 9 Br/Cl at 3.04–3.48 Å; Sr has 9 Br/Cl at 2.92–3.52 Å.
Volume 27.98 Å³/atom. Energy +0.8 meV/atom.

S29, with 36 atoms in the cell that was calculated:
P1; a 9.158, b 10.269, c 12.172, α 110.0, β 100.1, γ 103.2
Ba 0.535 0.629 0.297
Ba 0.553 0.129 0.288
Ba 0.801 0.872 0.033
Ba 0.118 0.376 0.382
Sr 0.779 0.369 0.039
Sr 0.194 0.623 0.962
Sr 0.449 0.371 0.713
Sr 0.221 0.125 0.948
Sr 0.472 0.874 0.703
Sr 0.870 0.631 0.633
Sr 0.891 0.129 0.624
Sr 0.134 0.871 0.370
Br 0.884 0.584 0.357
Br 0.157 0.417 0.123
Br 0.448 0.917 0.976
Br 0.846 0.083 0.868
Br 0.539 0.576 0.009
Br 0.827 0.421 0.801
Br 0.125 0.919 0.651
Br 0.514 0.081 0.541
Br 0.217 0.583 0.688
Br 0.498 0.424 0.467
Br 0.797 0.927 0.322
Br 0.172 0.079 0.198
Cl 0.357 0.814 0.218
Cl 0.965 0.676 0.112
Cl 0.508 0.315 0.143
Cl 0.822 0.190 0.176
Cl 0.039 0.814 0.888
Cl 0.630 0.677 0.767
Cl 0.178 0.316 0.818
Cl 0.492 0.181 0.843
Cl 0.711 0.824 0.565
Cl 0.303 0.695 0.448
Cl 0.849 0.322 0.498
Cl 0.163 0.177 0.517
Ba has 9 Br/Cl at 3.04–3.50 Å; Sr has 9 Br/Cl at 2.91–3.56 Å.
Volume 27.97 Å³/atom. Energy +0.8 meV/atom.

S30, with 36 atoms in the cell that was calculated:
P1; a 9.159, b 10.277, c 12.175, α 110.0, β 100.0, γ 103.3
Ba 0.641 0.870 0.120
Ba 0.218 0.612 0.201
Ba 0.560 0.616 0.538
Ba 0.538 0.119 0.549
Sr 0.619 0.370 0.130
Sr 0.199 0.113 0.210
Sr 0.285 0.368 0.797
Sr 0.307 0.873 0.789
Sr 0.893 0.617 0.869
Sr 0.870 0.115 0.880
Sr 0.962 0.376 0.467
Sr 0.977 0.874 0.457
Br 0.871 0.660 0.144
Br 0.601 0.820 0.371
Br 0.633 0.328 0.852
Br 0.579 0.167 0.296
Br 0.547 0.659 0.819
Br 0.257 0.824 0.033
Br 0.299 0.324 0.522
Br 0.243 0.161 0.963
Br 0.209 0.668 0.488
Br 0.934 0.825 0.704
Br 0.962 0.316 0.183
Br 0.920 0.160 0.633
Cl 0.596 0.066 0.984
Cl 0.385 0.415 0.272
Cl 0.916 0.927 0.010
Cl 0.799 0.560 0.386
Cl 0.261 0.059 0.657
Cl 0.046 0.420 0.934
Cl 0.581 0.929 0.690
Cl 0.452 0.549 0.053
Cl 0.938 0.067 0.327
Cl 0.738 0.430 0.613
Cl 0.237 0.929 0.345
Cl 0.130 0.563 0.727
Ba has 9 Br/Cl at 3.04–3.49 Å; Sr has 9 Br/Cl at 2.92–3.51 Å.
Volume 27.98 Å³/atom. Energy +0.9 meV/atom.

S31, with 36 atoms in the cell that was calculated:
P1; a 9.158, b 10.275, c 12.179, α 110.1, β 100.0, γ 103.2
Ba 0.634 0.124 0.868
Ba 0.946 0.625 0.213
Ba 0.366 0.880 0.130
Ba 0.282 0.621 0.544
Sr 0.054 0.374 0.784
Sr 0.613 0.619 0.876
Sr 0.028 0.875 0.797
Sr 0.385 0.380 0.121
Sr 0.967 0.122 0.201
Sr 0.720 0.381 0.456
Sr 0.704 0.884 0.464
Sr 0.303 0.123 0.536
Br 0.680 0.334 0.704
Br 0.989 0.668 0.959
Br 0.044 0.832 0.519
Br 0.281 0.164 0.810
Br 0.010 0.330 0.033
Br 0.328 0.670 0.292
Br 0.374 0.826 0.846
Br 0.623 0.177 0.152
Br 0.343 0.327 0.365
Br 0.665 0.672 0.636
Br 0.716 0.835 0.189
Br 0.959 0.170 0.484
Cl 0.799 0.927 0.945
Cl 0.341 0.560 0.981
Cl 0.327 0.426 0.681
Cl 0.872 0.064 0.721
Cl 0.134 0.945 0.280
Cl 0.670 0.569 0.326
Cl 0.647 0.438 0.012
Cl 0.196 0.073 0.053
Cl 0.467 0.935 0.600
Cl 0.006 0.564 0.654
Cl 0.982 0.422 0.344
Cl 0.543 0.076 0.398
Ba has 9 Br/Cl at 3.04–3.45 Å; Sr has 9 Br/Cl at 2.92–3.51 Å.
Volume 27.98 Å³/atom. Energy +0.9 meV/atom.

S32, with 36 atoms in the cell that was calculated:
P-1; a 9.151, b 10.271, c 12.191, α 110.2, β 100.0, γ 103.0
Ba 2i 0.137 0.125 0.870
Ba 2i 0.219 0.380 0.456
Sr 2i 0.557 0.375 0.788
Sr 2i 0.116 0.619 0.879
Sr 2i 0.532 0.878 0.799
Sr 2i 0.204 0.884 0.465
Br 2i 0.183 0.334 0.710
Br 2i 0.490 0.666 0.966
Br 2i 0.542 0.828 0.517
Br 2i 0.784 0.165 0.812
Br 2i 0.878 0.827 0.848
Br 2i 0.834 0.323 0.362
Cl 2i 0.303 0.927 0.946
Cl 2i 0.844 0.559 0.980
Cl 2i 0.829 0.424 0.680
Cl 2i 0.375 0.065 0.721
Cl 2i 0.967 0.934 0.602
Cl 2i 0.515 0.570 0.663
Ba has 9 Br/Cl at 3.05–3.44 Å; Sr has 9 Br/Cl at 2.93–3.55 Å.
Volume 27.99 Å³/atom. Energy +0.9 meV/atom.

S33, with 36 atoms in the cell that was calculated:
P1; a 9.157, b 10.275, c 12.177, α 110.0, β 100.2, γ 103.2
Ba 0.970 0.626 0.204
Ba 0.368 0.378 0.131
Ba 0.612 0.121 0.877
Ba 0.948 0.122 0.214
Sr 0.720 0.881 0.458
Sr 0.631 0.620 0.864
Sr 0.031 0.380 0.795
Sr 0.280 0.125 0.549
Sr 0.388 0.878 0.122
Sr 0.304 0.623 0.539
Sr 0.699 0.378 0.468
Sr 0.051 0.873 0.783
Br 0.332 0.167 0.302
Br 0.009 0.830 0.032
Br 0.622 0.675 0.150
Br 0.713 0.327 0.187
Br 0.995 0.173 0.962
Br 0.676 0.828 0.702
Br 0.286 0.667 0.809
Br 0.375 0.330 0.844
Br 0.656 0.170 0.626
Br 0.347 0.832 0.369
Br 0.955 0.666 0.488
Br 0.046 0.332 0.522
Cl 0.797 0.436 0.936
Cl 0.543 0.573 0.399
Cl 0.993 0.937 0.359
Cl 0.335 0.056 0.984
Cl 0.464 0.432 0.607
Cl 0.203 0.571 0.050
Cl 0.649 0.921 0.010
Cl 0.008 0.069 0.657
Cl 0.141 0.439 0.285
Cl 0.866 0.567 0.724
Cl 0.315 0.928 0.672
Cl 0.673 0.066 0.323
Ba has 9 Br/Cl at 3.04–3.48 Å; Sr has 9 Br/Cl at 2.91–3.51 Å.
Volume 27.97 Å³/atom. Energy +0.9 meV/atom.

S34, with 36 atoms in the cell that was calculated:
P1; a 9.157, b 10.279, c 12.178, α 110.0, β 100.1, γ 103.3
Ba 0.454 0.624 0.214
Ba 0.136 0.122 0.868
Ba 0.537 0.878 0.796
Ba 0.116 0.622 0.879
Sr 0.478 0.125 0.206
Sr 0.889 0.383 0.126
Sr 0.875 0.882 0.134
Sr 0.558 0.377 0.785
Sr 0.803 0.121 0.533
Sr 0.224 0.373 0.451
Sr 0.198 0.876 0.463
Sr 0.784 0.617 0.543
Br 0.132 0.170 0.157
Br 0.835 0.670 0.299
Br 0.516 0.327 0.034
Br 0.214 0.833 0.189
Br 0.788 0.175 0.810
Br 0.500 0.668 0.961
Br 0.178 0.329 0.698
Br 0.882 0.826 0.852
Br 0.457 0.163 0.477
Br 0.159 0.671 0.627
Br 0.849 0.332 0.371
Br 0.547 0.830 0.513
Cl 0.718 0.075 0.064
Cl 0.498 0.427 0.349
Cl 0.840 0.567 0.990
Cl 0.643 0.940 0.274
Cl 0.369 0.070 0.716
Cl 0.151 0.430 0.018
Cl 0.512 0.559 0.647
Cl 0.312 0.939 0.952
Cl 0.038 0.067 0.393
Cl 0.818 0.427 0.672
Cl 0.177 0.565 0.325
Cl 0.959 0.926 0.601
Ba has 9 Br/Cl at 3.03–3.47 Å; Sr has 9 Br/Cl at 2.92–3.53 Å.
Volume 27.98 Å³/atom. Energy +0.9 meV/atom.

S35, with 36 atoms in the cell that was calculated:
P1; a 9.167, b 10.272, c 12.166, α 109.8, β 100.1, γ 103.4
Ba 0.463 0.623 0.290
Ba 0.710 0.370 0.039
Ba 0.396 0.868 0.694
Ba 0.128 0.624 0.955
Sr 0.147 0.125 0.946
Sr 0.375 0.366 0.702
Sr 0.818 0.123 0.609
Sr 0.064 0.871 0.362
Sr 0.794 0.622 0.623
Sr 0.041 0.365 0.371
Sr 0.485 0.126 0.282
Sr 0.734 0.872 0.027
Br 0.812 0.574 0.346
Br 0.090 0.413 0.122
Br 0.045 0.913 0.636
Br 0.441 0.079 0.529
Br 0.477 0.578 0.007
Br 0.753 0.413 0.783
Br 0.104 0.079 0.194
Br 0.723 0.919 0.310
Br 0.136 0.569 0.670
Br 0.421 0.414 0.459
Br 0.392 0.921 0.979
Br 0.774 0.077 0.862
Cl 0.963 0.819 0.879
Cl 0.895 0.690 0.106
Cl 0.433 0.303 0.145
Cl 0.410 0.182 0.837
Cl 0.640 0.816 0.554
Cl 0.565 0.673 0.770
Cl 0.103 0.305 0.807
Cl 0.088 0.178 0.504
Cl 0.298 0.825 0.223
Cl 0.217 0.674 0.429
Cl 0.773 0.313 0.479
Cl 0.755 0.175 0.177
Ba has 9 Br/Cl at 3.05–3.44 Å; Sr has 9 Br/Cl at 2.92–3.48 Å.
Volume 27.97 Å³/atom. Energy +0.9 meV/atom.

S1433, with 36 atoms in the cell that was calculated:
P1; a 9.265, b 10.723, c 12.432, α 114.3, β 97.7, γ 104.7
Ba 0.961 0.614 0.213
Ba 0.301 0.124 0.554
Ba 0.985 0.115 0.205
Ba 0.727 0.397 0.456
Sr 0.628 0.072 0.902
Sr 0.697 0.855 0.441
Sr 0.366 0.387 0.123
Sr 0.392 0.895 0.128
Sr 0.032 0.389 0.774
Sr 0.625 0.612 0.886
Sr 0.015 0.921 0.756
Sr 0.313 0.618 0.557
Br 0.342 0.677 0.331
Br 0.003 0.303 0.044
Br 0.723 0.817 0.179
Br 0.244 0.056 0.018
Br 0.619 0.376 0.980
Br 0.974 0.646 0.971
Br 0.329 0.570 0.001
Br 0.795 0.084 0.710
Br 0.966 0.182 0.487
Br 0.349 0.326 0.358
Br 0.041 0.622 0.680
Br 0.551 0.062 0.402
Cl 0.657 0.152 0.165
Cl 0.669 0.549 0.298
Cl 0.156 0.931 0.269
Cl 0.206 0.200 0.796
Cl 0.682 0.376 0.688
Cl 0.444 0.804 0.884
Cl 0.829 0.907 0.925
Cl 0.333 0.447 0.685
Cl 0.657 0.698 0.602
Cl 0.006 0.845 0.496
Cl 0.377 0.933 0.674
Cl 0.015 0.447 0.362
Ba has 8 or 9 Br/Cl at 3.06–3.67 Å; Sr has 7 or 8 Br/Cl at 2.84–3.51 Å (uncounted ones from 3.56).
Volume 29.11 Å³/atom. Energy +32.7 meV/atom.
By those neighbours, the Ba polyhedra share corners, edges and faces with one another and form sheets; the Sr polyhedra share corners, edges and faces with one another and form a three-dimensional network. All the bonds between cations and anions together form a three-dimensional network.

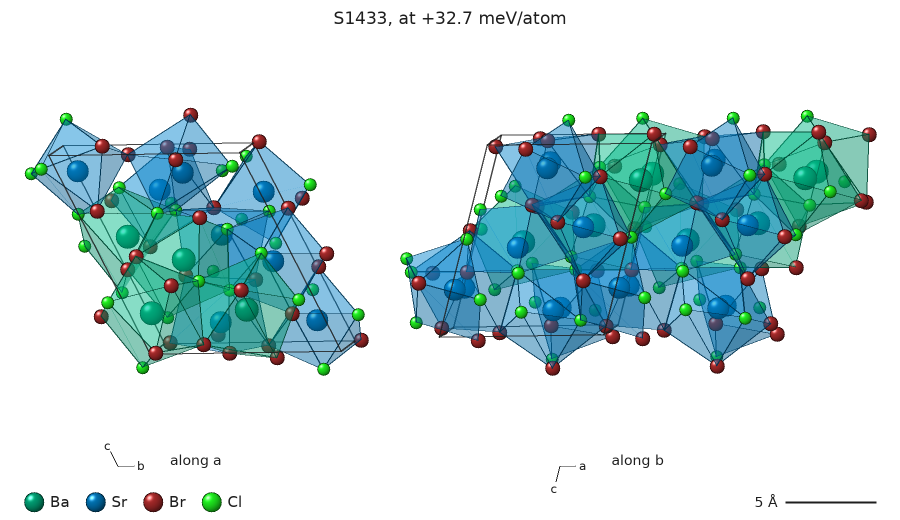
S1433, at +32.7 meV/atom, seen along a (left) and along b (right), with its conventional cell outlined. Polyhedra are drawn round Ba and Sr.

S1443, with 18 atoms in the cell that was calculated:
Pm; a 7.860, b 4.701, c 14.063, α 90.0, β 91.6, γ 90.0
Ba 1b 0.010 0.500 0.998
Ba 1a 0.988 0.000 0.669
Sr 1a 0.557 0.000 0.176
Sr 1a 0.498 0.000 0.843
Sr 1b 0.475 0.500 0.529
Sr 1b 0.018 0.500 0.325
Br 1b 0.772 0.500 0.797
Br 1a 0.149 0.000 0.163
Br 1a 0.220 0.000 0.474
Br 1b 0.419 0.500 0.309
Br 1b 0.421 0.500 0.995
Br 1b 0.866 0.500 0.528
Cl 1b 0.779 0.500 0.168
Cl 1a 0.753 0.000 0.994
Cl 1a 0.583 0.000 0.638
Cl 1a 0.136 0.000 0.873
Cl 1b 0.269 0.500 0.702
Cl 1a 0.797 0.000 0.343
Ba has 9 Br/Cl at 3.04–3.45 Å; Sr has 7 or 9 Br/Cl at 2.87–3.61 Å (uncounted ones from 3.53).
Volume 28.86 Å³/atom. Energy +34.0 meV/atom.
By those neighbours, the Ba polyhedra share edges and faces with one another and form chains; the Sr polyhedra share corners, edges and faces with one another and form a three-dimensional network. All the bonds between cations and anions together form a three-dimensional network.

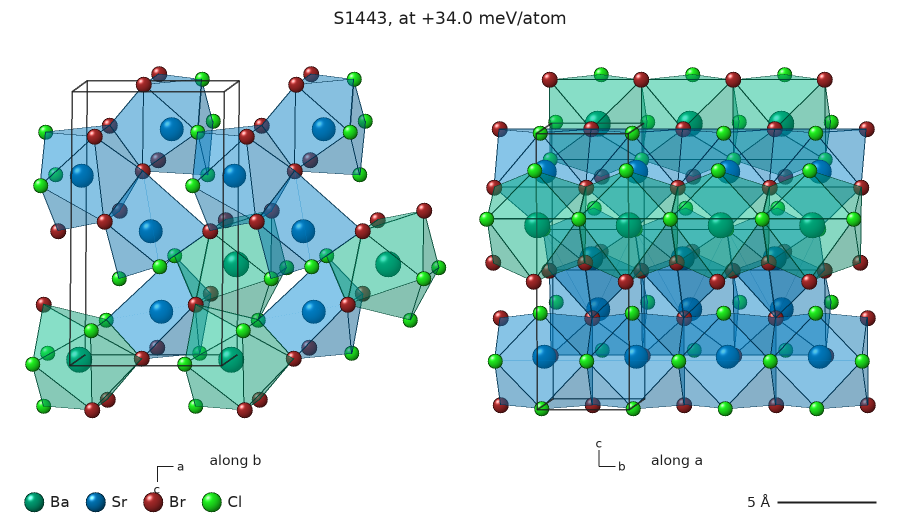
S1443, at +34.0 meV/atom, seen along b (left) and along a (right), with its conventional cell outlined. Polyhedra are drawn round Ba and Sr.

The lowest state's formation energy from the elements is -2.688 eV per atom. It lies at +4.9 meV/atom against the lowest mixture of the competing phases that were tried. At 0 K in this potential, BaSr2Br3Cl3 is unstable against decomposition into BaBrCl and SrBrCl. In this potential, at 100, 200, 300 and 450 K BaSr2Br3Cl3 is within 5 meV/atom of BaBrCl and SrBrCl, which is taken as too close to call; at 600, 750 and 900 K it would not split into BaBrCl and SrBrCl.
